# The electronic structure of Ba5MgZnFeAgBr18, state by state (part 1 of 2)

The nominal charges in Ba5MgZnFeAgBr18 are Ba +2, Mg +2, Zn +2, Fe +2, Ag +2 and Br -1. A search with a learned interatomic potential found its low states, of which a few were chosen to stand for the rest. The states were relaxed in DFT (VASP 6.6.1, r²SCAN+rVV10, PAW, a cutoff of 600 eV, no spin-orbit coupling and no U), keeping their symmetry. They were picked by the potential's energies, as the lowest states of the close polymorphs and of some unlike ones, with samples of the orderings, so some low states are left out. The relaxations used a coarser k-mesh than the final energies and bands. Spins started parallel, so other magnetic orders weren't tried here. A structure is given by its space group, its conventional cell in Å and degrees, and one atom of each site, with its Wyckoff position and fractional coordinates. Wave vectors and meshes refer to the primitive cell that was calculated, which isn't always the one printed. An atom's neighbours are those within 1.2 times the distance of its nearest, with each distance scaled by the two atoms' covalent radii, and any within the sum of those radii.

F1-1, one ordering of polymorph F1, has 27 atoms in the cell that was calculated.
Its relaxation, from the learned potential's structure, with the volume in Å³/atom, the pressure in GPa, the largest force in eV/Å and the energy in meV/atom above the last step's:
30.492 +0.52 0.088 +0.94
31.106 +0.10 0.087 +0.87
30.870 -0.01 0.018 0.00
Relaxed:
P1; a 9.176, b 9.645, c 9.773, α 100.5, β 98.7, γ 95.7
Ba 0.826 0.894 0.913
Ba 0.108 0.743 0.415
Ba 0.958 0.269 0.617
Ba 0.465 0.278 0.760
Ba 0.285 0.234 0.235
Mg 0.652 0.924 0.332
Zn 0.834 0.376 0.200
Fe 0.317 0.822 0.920
Ag 0.569 0.635 0.564
Br 0.084 0.741 0.753
Br 0.714 0.553 0.777
Br 0.059 0.479 0.136
Br 0.909 0.149 0.246
Br 0.211 0.079 0.502
Br 0.834 0.920 0.562
Br 0.447 0.729 0.345
Br 0.269 0.459 0.535
Br 0.379 0.601 0.951
Br 0.183 0.167 0.888
Br 0.526 0.994 0.091
Br 0.161 0.887 0.112
Br 0.798 0.757 0.187
Br 0.574 0.379 0.117
Br 0.841 0.509 0.444
Br 0.594 0.178 0.458
Br 0.785 0.206 0.866
Br 0.454 0.882 0.733
Ba has 8 or 9 Br at 3.16–3.77 Å; Mg has 5 Br at 2.56–2.69 Å; Zn has 4 Br at 2.40–2.48 Å; Fe has 5 Br at 2.31–2.57 Å; Ag has 4 Br at 2.59–3.03 Å.
By those neighbours, the Ba polyhedra share corners, edges and faces with one another and form a three-dimensional network; no two Mg share an anion; no two Zn share an anion; no two Fe share an anion; no two Ag share an anion. All the bonds between cations and anions together form a three-dimensional network.

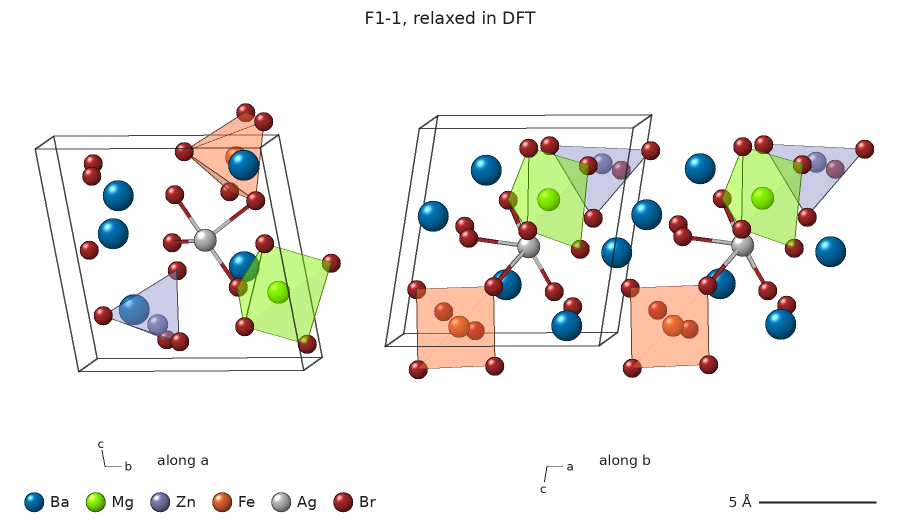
F1-1, relaxed in DFT, seen along a (left) and along b (right), with its conventional cell outlined. Polyhedra are drawn round Mg, Zn and Fe, and the bonds of Ba are left out.

Volume 30.87 Å³/atom. Energy 0.0 meV/atom above DFT's lowest, where the learned potential had 0.0 above its own lowest of these.
On the final k-mesh, 3×3×3, the largest force is 0.025 eV/Å.
The gap is 1.00 eV, and the smallest direct one 1.04 eV.
The valence top lies at Y in the up spin, and is 52% Br p and 44% Ag d. Its inverse masses along x, y and z are 0.36, 0.01 and 0.09 per electron mass.
The conduction bottom lies at Γ in the down spin, and is 92% Fe d and 7% Br p. Its inverse masses along x, y and z are 0.08, 0.07 and 0.06 per electron mass.
The net moment's size is 5.00 μB for the 27 atoms, with Fe 3.83 and Br 0.00 to 0.24 in the atoms' spheres.
The relaxation and the bands in r²SCAN+rVV10 took 39.25 CPU core-hours.
The bands nearest the valence top, in eV from it, for the up spin:
Γ: -0.88 -0.83 -0.77 -0.67 -0.61 -0.57 -0.41 -0.07 3.77 4.37 4.72 4.76 4.96 5.10 5.19 5.25
X: -0.88 -0.83 -0.76 -0.74 -0.69 -0.63 -0.52 -0.05 4.24 4.46 4.65 4.77 4.96 5.11 5.16 5.20
Y: -0.86 -0.84 -0.80 -0.74 -0.70 -0.61 -0.44 0.01 4.35 4.42 4.82 4.99 5.03 5.08 5.18 5.20
Z: -0.85 -0.82 -0.78 -0.76 -0.68 -0.63 -0.45 -0.08 4.17 4.39 4.60 4.76 4.83 5.12 5.23 5.28
R_2: -0.93 -0.85 -0.83 -0.78 -0.71 -0.62 -0.48 -0.01 4.44 4.54 4.75 4.87 5.00 5.02 5.14 5.22
T_2: -0.88 -0.84 -0.80 -0.76 -0.67 -0.54 -0.48 0.00 4.40 4.54 4.80 4.83 4.92 5.11 5.21 5.23
U_2: -0.89 -0.85 -0.77 -0.72 -0.70 -0.64 -0.53 -0.09 4.21 4.42 4.68 4.84 5.00 5.04 5.16 5.22
V_2: -0.89 -0.82 -0.80 -0.78 -0.71 -0.64 -0.51 0.01 4.49 4.55 4.72 4.92 4.96 5.05 5.17 5.20
0.2 of the way from Γ to X: -0.88 -0.83 -0.77 -0.68 -0.63 -0.58 -0.43 -0.07 3.81 4.38 4.72 4.77 4.96 5.08 5.19 5.26
0.4 of the way from Γ to X: -0.89 -0.82 -0.76 -0.72 -0.66 -0.59 -0.46 -0.07 3.92 4.39 4.72 4.78 4.94 5.05 5.18 5.24
0.6 of the way from Γ to X: -0.90 -0.81 -0.78 -0.74 -0.68 -0.60 -0.49 -0.06 4.06 4.41 4.72 4.78 4.95 5.04 5.16 5.20
0.8 of the way from Γ to X: -0.89 -0.82 -0.76 -0.74 -0.69 -0.62 -0.51 -0.05 4.19 4.44 4.69 4.77 4.96 5.08 5.14 5.20
0.2 of the way from Y to Γ: -0.88 -0.83 -0.80 -0.74 -0.69 -0.61 -0.44 0.01 4.27 4.44 4.81 4.97 5.03 5.07 5.19 5.22
0.4 of the way from Y to Γ: -0.89 -0.83 -0.79 -0.74 -0.66 -0.60 -0.43 -0.01 4.11 4.45 4.77 4.90 5.01 5.06 5.18 5.26
0.6 of the way from Y to Γ: -0.89 -0.83 -0.78 -0.74 -0.63 -0.59 -0.42 -0.04 3.94 4.42 4.74 4.83 5.00 5.06 5.16 5.28
0.8 of the way from Y to Γ: -0.88 -0.84 -0.77 -0.70 -0.62 -0.58 -0.41 -0.06 3.82 4.39 4.72 4.78 4.98 5.09 5.17 5.26
0.2 of the way from Γ to Z: -0.87 -0.83 -0.78 -0.68 -0.63 -0.58 -0.42 -0.07 3.81 4.37 4.69 4.79 4.97 5.10 5.16 5.25
0.4 of the way from Γ to Z: -0.86 -0.83 -0.79 -0.72 -0.66 -0.60 -0.42 -0.08 3.91 4.38 4.65 4.82 4.96 5.08 5.14 5.27
0.6 of the way from Γ to Z: -0.85 -0.83 -0.79 -0.78 -0.67 -0.61 -0.44 -0.08 4.03 4.38 4.62 4.81 4.91 5.07 5.18 5.28
0.8 of the way from Γ to Z: -0.85 -0.82 -0.78 -0.77 -0.68 -0.63 -0.45 -0.08 4.13 4.39 4.60 4.78 4.85 5.11 5.22 5.27
0.2 of the way from R_2 to Γ: -0.92 -0.86 -0.81 -0.77 -0.71 -0.61 -0.49 -0.01 4.41 4.51 4.76 4.87 4.96 5.03 5.15 5.24
0.4 of the way from R_2 to Γ: -0.93 -0.84 -0.79 -0.75 -0.71 -0.60 -0.49 -0.02 4.29 4.47 4.75 4.84 5.00 5.03 5.16 5.27
0.6 of the way from R_2 to Γ: -0.88 -0.85 -0.77 -0.76 -0.66 -0.60 -0.47 -0.03 4.09 4.43 4.70 4.86 4.98 5.07 5.13 5.32
0.8 of the way from R_2 to Γ: -0.88 -0.84 -0.77 -0.70 -0.62 -0.60 -0.43 -0.06 3.87 4.39 4.69 4.81 4.97 5.08 5.17 5.28
0.2 of the way from Γ to T_2: -0.88 -0.85 -0.78 -0.69 -0.63 -0.59 -0.42 -0.06 3.84 4.39 4.69 4.79 4.97 5.08 5.17 5.25
0.4 of the way from Γ to T_2: -0.89 -0.85 -0.79 -0.74 -0.67 -0.59 -0.43 -0.04 4.01 4.43 4.67 4.82 4.97 5.08 5.15 5.26
0.6 of the way from Γ to T_2: -0.88 -0.83 -0.80 -0.75 -0.71 -0.58 -0.45 -0.01 4.22 4.48 4.69 4.81 4.99 5.10 5.15 5.27
0.8 of the way from Γ to T_2: -0.89 -0.82 -0.79 -0.77 -0.69 -0.55 -0.47 0.00 4.36 4.52 4.75 4.83 4.95 5.12 5.18 5.26
0.2 of the way from U_2 to Γ: -0.90 -0.84 -0.77 -0.73 -0.70 -0.64 -0.52 -0.09 4.20 4.40 4.70 4.82 5.01 5.06 5.12 5.26
0.4 of the way from U_2 to Γ: -0.91 -0.84 -0.78 -0.73 -0.69 -0.63 -0.49 -0.09 4.12 4.38 4.69 4.81 4.98 5.07 5.16 5.29
0.6 of the way from U_2 to Γ: -0.89 -0.85 -0.78 -0.71 -0.66 -0.62 -0.46 -0.08 3.97 4.38 4.67 4.83 4.94 5.09 5.17 5.29
0.8 of the way from U_2 to Γ: -0.88 -0.84 -0.78 -0.68 -0.62 -0.60 -0.43 -0.08 3.83 4.37 4.69 4.80 4.95 5.12 5.17 5.25
0.2 of the way from Γ to V_2: -0.89 -0.83 -0.77 -0.71 -0.63 -0.58 -0.43 -0.06 3.85 4.39 4.72 4.78 4.96 5.08 5.19 5.23
0.4 of the way from Γ to V_2: -0.89 -0.84 -0.81 -0.74 -0.66 -0.60 -0.45 -0.04 4.03 4.44 4.74 4.81 4.97 5.04 5.18 5.22
0.6 of the way from Γ to V_2: -0.89 -0.84 -0.81 -0.74 -0.70 -0.63 -0.47 -0.02 4.26 4.49 4.76 4.84 4.99 5.05 5.16 5.22
0.8 of the way from Γ to V_2: -0.89 -0.82 -0.80 -0.77 -0.71 -0.64 -0.49 0.00 4.43 4.53 4.74 4.89 4.97 5.07 5.17 5.20
The bands nearest the valence top, in eV from it, for the down spin:
Γ: -0.92 -0.87 -0.83 -0.77 -0.73 -0.68 -0.57 -0.09 1.02 1.06 1.10 1.48 1.76 3.83 4.39 4.75
X: -0.97 -0.88 -0.82 -0.79 -0.74 -0.69 -0.64 -0.07 1.02 1.06 1.09 1.45 1.74 4.27 4.48 4.74
Y: -0.93 -0.88 -0.85 -0.80 -0.78 -0.71 -0.61 -0.02 1.05 1.06 1.08 1.47 1.76 4.37 4.46 4.88
Z: -0.94 -0.91 -0.85 -0.79 -0.75 -0.71 -0.63 -0.10 1.03 1.03 1.09 1.48 1.73 4.20 4.42 4.62
R_2: -0.94 -0.91 -0.85 -0.81 -0.76 -0.67 -0.62 -0.01 1.03 1.06 1.07 1.47 1.74 4.49 4.57 4.79
T_2: -0.93 -0.89 -0.88 -0.79 -0.76 -0.65 -0.60 -0.01 1.04 1.06 1.07 1.48 1.74 4.42 4.59 4.83
U_2: -0.95 -0.91 -0.84 -0.79 -0.74 -0.69 -0.65 -0.09 1.01 1.03 1.08 1.46 1.74 4.23 4.47 4.70
V_2: -0.90 -0.89 -0.80 -0.79 -0.76 -0.70 -0.65 -0.02 1.05 1.05 1.07 1.47 1.75 4.51 4.58 4.79
0.2 of the way from Γ to X: -0.92 -0.87 -0.83 -0.77 -0.73 -0.67 -0.59 -0.09 1.02 1.06 1.10 1.48 1.76 3.87 4.39 4.75
0.4 of the way from Γ to X: -0.91 -0.88 -0.83 -0.78 -0.73 -0.67 -0.65 -0.09 1.02 1.06 1.09 1.47 1.75 3.98 4.41 4.76
0.6 of the way from Γ to X: -0.92 -0.88 -0.82 -0.80 -0.72 -0.70 -0.65 -0.08 1.02 1.06 1.09 1.46 1.75 4.11 4.43 4.77
0.8 of the way from Γ to X: -0.95 -0.88 -0.82 -0.80 -0.74 -0.69 -0.64 -0.07 1.02 1.06 1.09 1.45 1.75 4.23 4.46 4.76
0.2 of the way from Y to Γ: -0.93 -0.89 -0.85 -0.80 -0.77 -0.70 -0.60 -0.02 1.04 1.07 1.08 1.47 1.76 4.30 4.47 4.86
0.4 of the way from Y to Γ: -0.93 -0.89 -0.86 -0.82 -0.75 -0.70 -0.59 -0.04 1.04 1.07 1.08 1.47 1.76 4.16 4.47 4.81
0.6 of the way from Y to Γ: -0.92 -0.88 -0.86 -0.82 -0.74 -0.69 -0.58 -0.06 1.03 1.07 1.09 1.48 1.76 4.00 4.44 4.77
0.8 of the way from Y to Γ: -0.92 -0.87 -0.83 -0.79 -0.73 -0.68 -0.57 -0.09 1.02 1.07 1.09 1.48 1.76 3.88 4.40 4.75
0.2 of the way from Γ to Z: -0.92 -0.87 -0.83 -0.78 -0.74 -0.69 -0.57 -0.10 1.02 1.06 1.10 1.48 1.76 3.87 4.39 4.72
0.4 of the way from Γ to Z: -0.91 -0.88 -0.84 -0.81 -0.75 -0.70 -0.59 -0.10 1.02 1.05 1.09 1.48 1.75 3.96 4.39 4.68
0.6 of the way from Γ to Z: -0.92 -0.90 -0.83 -0.82 -0.75 -0.70 -0.60 -0.10 1.02 1.04 1.09 1.48 1.74 4.08 4.40 4.64
0.8 of the way from Γ to Z: -0.94 -0.91 -0.84 -0.80 -0.75 -0.71 -0.62 -0.10 1.02 1.03 1.09 1.48 1.73 4.16 4.41 4.62
0.2 of the way from R_2 to Γ: -0.94 -0.90 -0.85 -0.81 -0.77 -0.68 -0.62 -0.02 1.03 1.06 1.07 1.47 1.74 4.46 4.55 4.79
0.4 of the way from R_2 to Γ: -0.94 -0.90 -0.86 -0.83 -0.75 -0.70 -0.62 -0.03 1.04 1.05 1.07 1.47 1.74 4.35 4.50 4.78
0.6 of the way from R_2 to Γ: -0.93 -0.90 -0.85 -0.82 -0.75 -0.71 -0.61 -0.06 1.03 1.06 1.08 1.48 1.75 4.15 4.45 4.73
0.8 of the way from R_2 to Γ: -0.93 -0.88 -0.84 -0.79 -0.75 -0.69 -0.58 -0.08 1.02 1.06 1.09 1.48 1.76 3.93 4.41 4.72
0.2 of the way from Γ to T_2: -0.92 -0.87 -0.84 -0.79 -0.75 -0.69 -0.57 -0.09 1.02 1.06 1.09 1.48 1.76 3.90 4.41 4.72
0.4 of the way from Γ to T_2: -0.92 -0.90 -0.84 -0.83 -0.77 -0.70 -0.59 -0.07 1.03 1.06 1.08 1.48 1.75 4.07 4.45 4.70
0.6 of the way from Γ to T_2: -0.93 -0.91 -0.84 -0.81 -0.79 -0.69 -0.61 -0.04 1.04 1.06 1.08 1.48 1.75 4.26 4.50 4.72
0.8 of the way from Γ to T_2: -0.95 -0.89 -0.86 -0.79 -0.77 -0.66 -0.61 -0.02 1.04 1.06 1.07 1.48 1.74 4.39 4.55 4.78
0.2 of the way from U_2 to Γ: -0.95 -0.91 -0.85 -0.79 -0.73 -0.70 -0.64 -0.10 1.02 1.03 1.08 1.46 1.74 4.22 4.45 4.71
0.4 of the way from U_2 to Γ: -0.94 -0.91 -0.86 -0.80 -0.73 -0.70 -0.62 -0.10 1.02 1.04 1.09 1.46 1.75 4.16 4.41 4.71
0.6 of the way from U_2 to Γ: -0.90 -0.89 -0.86 -0.81 -0.75 -0.68 -0.60 -0.10 1.02 1.05 1.09 1.47 1.75 4.03 4.39 4.70
0.8 of the way from U_2 to Γ: -0.92 -0.88 -0.84 -0.79 -0.74 -0.68 -0.58 -0.10 1.02 1.06 1.10 1.48 1.76 3.89 4.39 4.72
0.2 of the way from Γ to V_2: -0.91 -0.88 -0.84 -0.80 -0.73 -0.68 -0.58 -0.09 1.02 1.06 1.09 1.47 1.76 3.90 4.41 4.75
0.4 of the way from Γ to V_2: -0.94 -0.88 -0.86 -0.78 -0.74 -0.69 -0.62 -0.07 1.03 1.07 1.08 1.46 1.76 4.09 4.46 4.77
0.6 of the way from Γ to V_2: -0.95 -0.89 -0.82 -0.78 -0.75 -0.70 -0.65 -0.04 1.04 1.06 1.08 1.46 1.76 4.30 4.51 4.79
0.8 of the way from Γ to V_2: -0.94 -0.88 -0.80 -0.79 -0.76 -0.70 -0.65 -0.03 1.04 1.06 1.07 1.46 1.75 4.45 4.56 4.79
The density of states per eV and atom, smeared by 0.1 eV, against the energy in eV from the valence top. An orbital's share counts only what lies in the atoms' spheres. Energies with no states are left out. Columns: total, Fe d, Zn d, Br p, Br d, Ag d, Ba d, Ba f, up, down.
-6.4: 0.01 0.00 0.00 0.00 0.00 0.00 0.00 0.00 0.00 0.00
-6.2: 0.39 0.00 0.35 0.02 0.00 0.00 0.00 0.00 0.20 0.19
-6.0: 1.17 0.00 1.08 0.03 0.00 0.00 0.00 0.00 0.58 0.59
-5.8: 0.27 0.00 0.26 0.00 0.00 0.00 0.00 0.00 0.14 0.14
-5.4: 0.15 0.10 0.00 0.02 0.00 0.00 0.00 0.00 0.15 0.00
-5.2: 0.45 0.33 0.00 0.04 0.00 0.00 0.00 0.00 0.45 0.00
-5.0: 0.31 0.23 0.00 0.02 0.00 0.00 0.00 0.00 0.31 0.00
-4.8: 0.14 0.01 0.00 0.05 0.00 0.00 0.00 0.00 0.12 0.02
-4.6: 0.31 0.00 0.00 0.12 0.00 0.00 0.00 0.00 0.14 0.17
-4.4: 0.27 0.00 0.00 0.11 0.00 0.00 0.00 0.00 0.11 0.17
-4.2: 0.04 0.00 0.00 0.02 0.00 0.00 0.00 0.00 0.01 0.03
-4.0: 0.26 0.00 0.00 0.10 0.00 0.01 0.00 0.00 0.13 0.13
-3.8: 0.33 0.00 0.00 0.13 0.00 0.04 0.00 0.00 0.18 0.15
-3.6: 0.42 0.01 0.00 0.18 0.00 0.03 0.00 0.00 0.20 0.22
-3.4: 0.77 0.02 0.00 0.34 0.00 0.03 0.00 0.00 0.32 0.45
-3.2: 0.95 0.02 0.00 0.41 0.00 0.05 0.00 0.00 0.41 0.54
-3.0: 1.18 0.03 0.00 0.50 0.00 0.08 0.00 0.00 0.56 0.62
-2.8: 1.21 0.03 0.00 0.51 0.00 0.11 0.00 0.00 0.61 0.60
-2.6: 1.20 0.02 0.01 0.52 0.00 0.13 0.00 0.00 0.61 0.60
-2.4: 1.28 0.02 0.01 0.57 0.00 0.12 0.00 0.00 0.65 0.63
-2.2: 1.41 0.02 0.01 0.64 0.00 0.16 0.01 0.00 0.72 0.69
-2.0: 1.38 0.01 0.01 0.65 0.00 0.14 0.01 0.00 0.69 0.69
-1.8: 1.47 0.01 0.01 0.75 0.00 0.10 0.01 0.00 0.76 0.71
-1.6: 1.55 0.02 0.01 0.82 0.00 0.09 0.01 0.00 0.79 0.75
-1.4: 1.70 0.02 0.01 0.94 0.00 0.09 0.01 0.00 0.85 0.85
-1.2: 1.72 0.02 0.01 0.97 0.00 0.09 0.01 0.00 0.86 0.86
-1.0: 1.59 0.01 0.01 0.92 0.00 0.08 0.01 0.00 0.79 0.80
-0.8: 1.43 0.02 0.01 0.84 0.00 0.08 0.00 0.00 0.71 0.72
-0.6: 0.73 0.02 0.00 0.44 0.00 0.03 0.00 0.00 0.41 0.32
-0.4: 0.14 0.01 0.00 0.09 0.00 0.00 0.00 0.00 0.13 0.02
-0.2: 0.10 0.00 0.00 0.04 0.00 0.03 0.00 0.00 0.04 0.05
0.0: 0.26 0.00 0.00 0.10 0.00 0.09 0.00 0.00 0.13 0.13
0.2: 0.02 0.00 0.00 0.01 0.00 0.01 0.00 0.00 0.01 0.01
0.8: 0.02 0.01 0.00 0.00 0.00 0.00 0.00 0.00 0.00 0.02
1.0: 0.37 0.28 0.00 0.04 0.00 0.00 0.00 0.00 0.00 0.37
1.2: 0.16 0.12 0.00 0.02 0.00 0.00 0.00 0.00 0.00 0.16
1.4: 0.12 0.08 0.00 0.02 0.00 0.00 0.00 0.00 0.00 0.12
1.6: 0.11 0.07 0.00 0.02 0.00 0.00 0.00 0.00 0.00 0.11
1.8: 0.13 0.08 0.00 0.03 0.00 0.00 0.00 0.00 0.00 0.13
2.0: 0.01 0.00 0.00 0.00 0.00 0.00 0.00 0.00 0.00 0.01
3.8: 0.01 0.00 0.00 0.00 0.00 0.00 0.00 0.00 0.01 0.01
4.0: 0.04 0.00 0.00 0.01 0.00 0.00 0.00 0.00 0.02 0.01
4.2: 0.16 0.00 0.00 0.02 0.00 0.00 0.01 0.00 0.08 0.07
4.4: 0.37 0.00 0.00 0.05 0.01 0.00 0.02 0.00 0.19 0.18
4.6: 0.30 0.00 0.00 0.03 0.01 0.00 0.03 0.00 0.15 0.14
4.8: 0.53 0.00 0.00 0.03 0.02 0.00 0.08 0.00 0.28 0.24
5.0: 0.69 0.00 0.00 0.03 0.02 0.00 0.11 0.00 0.35 0.34
5.2: 0.84 0.00 0.00 0.04 0.03 0.00 0.14 0.00 0.44 0.40
5.4: 0.94 0.00 0.00 0.04 0.03 0.00 0.17 0.00 0.48 0.47
5.6: 1.03 0.00 0.00 0.05 0.03 0.00 0.20 0.00 0.51 0.52
5.8: 1.08 0.00 0.00 0.06 0.04 0.00 0.22 0.00 0.54 0.54
6.0: 1.12 0.00 0.00 0.07 0.04 0.00 0.24 0.01 0.56 0.56
6.2: 1.10 0.00 0.00 0.07 0.04 0.00 0.24 0.01 0.55 0.55
6.4: 1.01 0.00 0.00 0.07 0.03 0.00 0.22 0.01 0.50 0.51
6.6: 0.87 0.00 0.00 0.07 0.03 0.00 0.18 0.01 0.44 0.43
6.8: 0.75 0.00 0.00 0.07 0.03 0.00 0.14 0.01 0.37 0.38
7.0: 0.58 0.00 0.00 0.05 0.03 0.00 0.08 0.01 0.27 0.31
7.2: 0.59 0.00 0.00 0.05 0.03 0.00 0.06 0.01 0.30 0.28
7.4: 0.74 0.00 0.00 0.06 0.04 0.00 0.06 0.02 0.38 0.36
7.6: 0.68 0.00 0.00 0.06 0.04 0.00 0.05 0.02 0.35 0.34
7.8: 0.75 0.00 0.00 0.07 0.05 0.00 0.05 0.03 0.38 0.37
8.0: 0.77 0.00 0.00 0.06 0.05 0.00 0.04 0.04 0.39 0.38
8.2: 0.78 0.00 0.00 0.06 0.06 0.00 0.04 0.06 0.40 0.38
8.4: 0.90 0.00 0.00 0.06 0.07 0.00 0.04 0.10 0.45 0.44
8.6: 1.01 0.00 0.00 0.06 0.08 0.00 0.04 0.15 0.50 0.51
8.8: 1.25 0.00 0.00 0.07 0.09 0.00 0.04 0.27 0.63 0.62
9.0: 1.40 0.00 0.00 0.07 0.09 0.00 0.04 0.39 0.70 0.70
9.2: 1.42 0.00 0.00 0.06 0.08 0.00 0.04 0.51 0.70 0.72

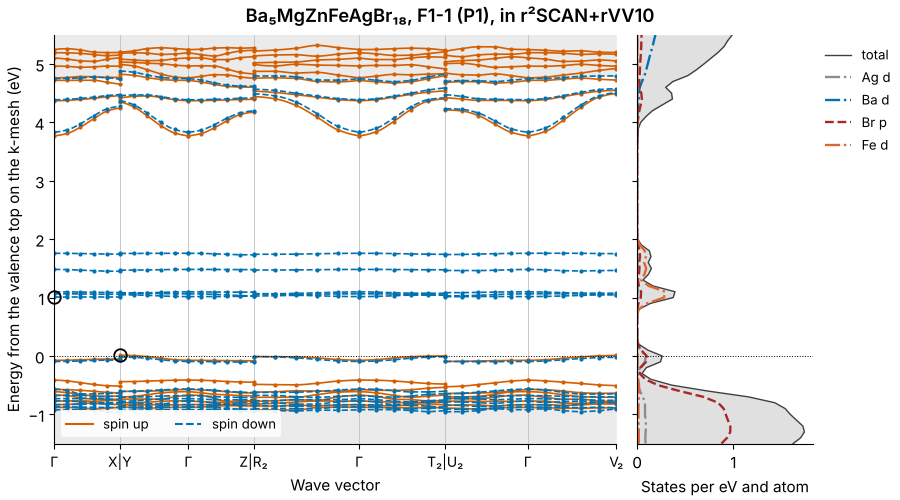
Bands and density of states of F1-1, in its cell of 27 atoms. The gap is 1.00 eV and indirect. The valence top lies at Y with most weight on Br p, and the conduction bottom at Γ with most on Fe d. Dots are calculated levels and lines join them in order of energy; only 16 bands round the valence top were kept for each spin, and any others lie in the grey areas. Rings mark the band edges.

F1-3, an ordering of polymorph F1, has 54 atoms in the cell that was calculated.
Its relaxation, from the learned potential's structure, with the volume in Å³/atom, the pressure in GPa, the largest force in eV/Å and the energy in meV/atom above the last step's:
30.296 +0.55 0.087 +0.98
30.906 +0.11 0.090 +0.69
30.741 -0.01 0.051 -0.05
30.702 +0.01 0.022 0.00
Relaxed:
P1; a 12.264, b 12.370, c 12.671, α 73.6, β 70.2, γ 68.8
Ba 0.494 0.422 0.403
Ba 0.525 0.895 0.218
Ba 0.967 0.652 0.306
Ba 0.291 0.474 0.986
Ba 0.090 0.145 0.141
Ba 0.992 0.924 0.898
Ba 0.028 0.390 0.717
Ba 0.469 0.149 0.806
Ba 0.788 0.974 0.490
Ba 0.593 0.641 0.637
Mg 0.303 0.031 0.622
Mg 0.350 0.813 0.016
Zn 0.868 0.324 0.510
Zn 0.808 0.539 0.111
Fe 0.715 0.207 0.111
Fe 0.212 0.707 0.610
Ag 0.303 0.254 0.321
Ag 0.781 0.755 0.828
Br 0.706 0.048 0.036
Br 0.307 0.473 0.244
Br 0.271 0.867 0.213
Br 0.742 0.500 0.412
Br 0.186 0.317 0.895
Br 0.326 0.238 0.597
Br 0.314 0.034 0.417
Br 0.362 0.177 0.098
Br 0.587 0.361 0.017
Br 0.435 0.452 0.725
Br 0.281 0.813 0.713
Br 0.418 0.695 0.466
Br 0.071 0.116 0.681
Br 0.965 0.155 0.416
Br 0.055 0.387 0.454
Br 0.015 0.445 0.155
Br 0.156 0.729 0.059
Br 0.582 0.152 0.303
Br 0.204 0.549 0.534
Br 0.800 0.969 0.749
Br 0.778 0.357 0.705
Br 0.239 0.006 0.906
Br 0.687 0.815 0.393
Br 0.830 0.740 0.091
Br 0.818 0.531 0.917
Br 0.862 0.673 0.600
Br 0.083 0.865 0.521
Br 0.935 0.952 0.229
Br 0.781 0.315 0.211
Br 0.920 0.194 0.966
Br 0.584 0.614 0.184
Br 0.475 0.646 0.907
Br 0.544 0.884 0.961
Br 0.523 0.937 0.657
Br 0.646 0.223 0.562
Br 0.082 0.651 0.803
Ba has 9 Br at 3.16–3.87 Å; Mg has 5 Br at 2.53–2.77 Å; Zn has 4 or 5 Br at 2.41–2.79 Å; Fe has 5 Br at 2.31–2.58 Å; Ag has 4 or 5 Br at 2.61–3.14 Å.
By those neighbours, the Ba polyhedra share corners, edges and faces with one another and form a three-dimensional network; no two Mg share an anion; no two Zn share an anion; no two Fe share an anion; no two Ag share an anion. All the bonds between cations and anions together form a three-dimensional network.

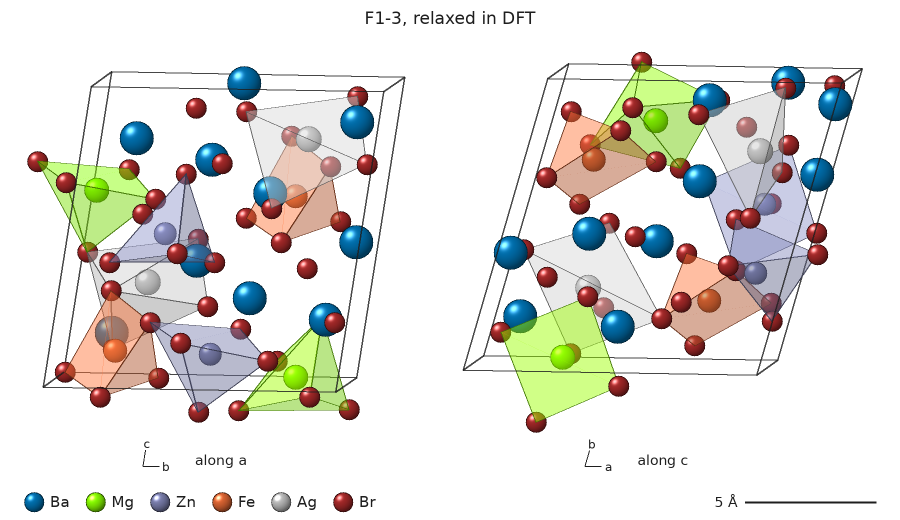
F1-3, relaxed in DFT, seen along a (left) and along c (right), with its conventional cell outlined. Polyhedra are drawn round Mg, Zn, Fe and Ag, and the bonds of Ba are left out.

Volume 30.70 Å³/atom. Energy +2.7 meV/atom above DFT's lowest, where the learned potential had +2.7 above its own lowest of these.
On the final k-mesh, 2×2×2, the largest force is 0.037 eV/Å.
The gap is 1.02 eV, and the smallest direct one 1.04 eV.
The valence top lies at k = (0.000, 0.500, 0.500) in the calculated cell's axes in the up spin, and is 52% Br p and 45% Ag d. Its inverse masses along x, y and z are 0.06, 0.15 and 0.21 per electron mass.
The conduction bottom lies at k = (0.000, 0.500, 0.500) in the calculated cell's axes in the down spin, and is 85% Fe d and 13% Br p. Its inverse masses along x, y and z are 0.06, 0.07 and 0.05 per electron mass.
The net moment's size is 10.00 μB for the 54 atoms, with Fe 3.83 and Br 0.00 to 0.24 in the atoms' spheres.
The relaxation and the bands in r²SCAN+rVV10 took 6261 s on 60 CPU cores (Intel(R) Xeon(R) Processor).
The density of states per eV and atom, smeared by 0.1 eV, against the energy in eV from the valence top. An orbital's share counts only what lies in the atoms' spheres. Energies with no states are left out. Columns: total, Fe d, Zn d, Br p, Ag d, Ba d, up, down.
-6.4: 0.14 0.00 0.13 0.00 0.00 0.00 0.07 0.07
-6.2: 0.77 0.00 0.71 0.02 0.00 0.00 0.39 0.38
-6.0: 0.78 0.00 0.72 0.02 0.00 0.00 0.39 0.39
-5.8: 0.15 0.00 0.14 0.00 0.00 0.00 0.07 0.08
-5.4: 0.14 0.10 0.00 0.02 0.00 0.00 0.14 0.00
-5.2: 0.43 0.31 0.00 0.04 0.00 0.00 0.43 0.00
-5.0: 0.34 0.25 0.00 0.03 0.00 0.00 0.33 0.00
-4.8: 0.20 0.02 0.00 0.07 0.00 0.00 0.14 0.07
-4.6: 0.26 0.01 0.00 0.10 0.00 0.00 0.14 0.11
-4.4: 0.22 0.00 0.00 0.09 0.00 0.00 0.10 0.13
-4.2: 0.08 0.00 0.00 0.03 0.00 0.00 0.01 0.06
-4.0: 0.20 0.00 0.00 0.08 0.01 0.00 0.09 0.11
-3.8: 0.37 0.00 0.00 0.15 0.04 0.00 0.19 0.18
-3.6: 0.46 0.01 0.00 0.19 0.04 0.00 0.23 0.23
-3.4: 0.78 0.02 0.00 0.35 0.03 0.00 0.32 0.46
-3.2: 1.03 0.02 0.00 0.45 0.05 0.00 0.46 0.57
-3.0: 1.16 0.03 0.01 0.50 0.08 0.00 0.56 0.60
-2.8: 1.20 0.03 0.01 0.52 0.10 0.00 0.58 0.62
-2.6: 1.25 0.02 0.01 0.54 0.12 0.00 0.62 0.63
-2.4: 1.33 0.02 0.01 0.58 0.14 0.00 0.69 0.64
-2.2: 1.37 0.02 0.01 0.62 0.15 0.01 0.69 0.68
-2.0: 1.32 0.01 0.01 0.63 0.12 0.01 0.68 0.65
-1.8: 1.45 0.01 0.01 0.73 0.11 0.01 0.74 0.71
-1.6: 1.54 0.02 0.01 0.81 0.10 0.01 0.78 0.76
-1.4: 1.65 0.02 0.01 0.90 0.10 0.01 0.83 0.82
-1.2: 1.79 0.02 0.01 1.01 0.10 0.01 0.89 0.90
-1.0: 1.64 0.01 0.01 0.95 0.09 0.01 0.82 0.83
-0.8: 1.35 0.01 0.01 0.80 0.07 0.00 0.67 0.68
-0.6: 0.66 0.02 0.00 0.40 0.02 0.00 0.37 0.29
-0.4: 0.15 0.01 0.00 0.09 0.00 0.00 0.14 0.01
-0.2: 0.12 0.00 0.00 0.05 0.04 0.00 0.06 0.06
0.0: 0.25 0.00 0.00 0.10 0.08 0.00 0.13 0.12
0.2: 0.01 0.00 0.00 0.01 0.01 0.00 0.01 0.01
0.8: 0.02 0.01 0.00 0.00 0.00 0.00 0.00 0.02
1.0: 0.33 0.25 0.00 0.03 0.00 0.00 0.00 0.33
1.2: 0.20 0.15 0.00 0.02 0.00 0.00 0.00 0.20
1.4: 0.10 0.06 0.00 0.02 0.00 0.00 0.00 0.10
1.6: 0.12 0.08 0.00 0.02 0.00 0.00 0.00 0.12
1.8: 0.14 0.08 0.00 0.03 0.00 0.00 0.00 0.14
2.0: 0.01 0.01 0.00 0.00 0.00 0.00 0.00 0.01
3.4: 0.01 0.00 0.00 0.00 0.00 0.00 0.00 0.00
3.6: 0.06 0.00 0.00 0.01 0.00 0.00 0.03 0.02
3.8: 0.11 0.00 0.00 0.02 0.00 0.00 0.05 0.06
4.0: 0.03 0.00 0.00 0.00 0.00 0.00 0.01 0.01
4.2: 0.17 0.00 0.00 0.02 0.00 0.01 0.09 0.08
4.4: 0.31 0.00 0.00 0.04 0.00 0.01 0.15 0.15
4.6: 0.28 0.00 0.00 0.02 0.00 0.03 0.15 0.12
4.8: 0.50 0.00 0.00 0.02 0.00 0.08 0.26 0.24
5.0: 0.70 0.00 0.00 0.03 0.00 0.11 0.36 0.34
5.2: 0.83 0.00 0.00 0.04 0.00 0.14 0.43 0.40
5.4: 0.93 0.00 0.00 0.04 0.00 0.17 0.46 0.47
5.6: 1.00 0.00 0.00 0.05 0.00 0.20 0.50 0.50
5.8: 1.09 0.00 0.00 0.06 0.00 0.23 0.55 0.54
6.0: 1.09 0.00 0.00 0.07 0.00 0.23 0.54 0.55
6.2: 1.02 0.00 0.00 0.07 0.00 0.22 0.52 0.51
6.4: 0.96 0.00 0.00 0.07 0.00 0.20 0.48 0.48

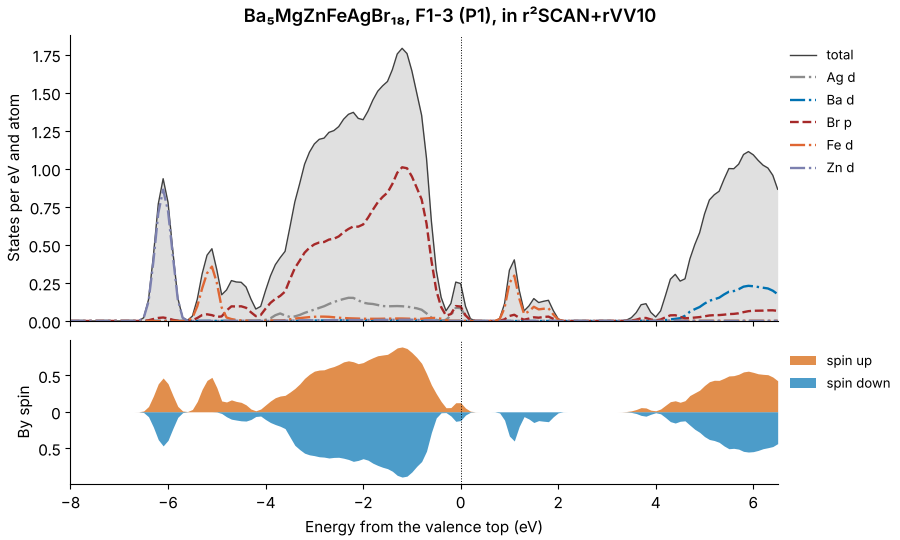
Density of states of F1-3, smeared by 0.1 eV. The gap on the k-mesh is 1.02 eV. The valence top has most weight on Br p, and the conduction bottom on Fe d. No bands along a path were calculated for this cell of 54 atoms.

F1-33, an ordering of polymorph F1, has 54 atoms in the cell that was calculated.
Relaxed:
P1; a 12.232, b 12.531, c 12.611, α 73.7, β 70.9, γ 67.9
Ba 0.497 0.443 0.403
Ba 0.525 0.908 0.223
Ba 0.952 0.635 0.303
Ba 0.277 0.481 0.981
Ba 0.081 0.157 0.131
Ba 0.993 0.923 0.924
Ba 0.040 0.393 0.715
Ba 0.554 0.185 0.824
Ba 0.789 0.966 0.487
Ba 0.605 0.638 0.654
Mg 0.705 0.219 0.101
Mg 0.328 0.237 0.340
Zn 0.320 0.047 0.613
Zn 0.876 0.315 0.495
Fe 0.215 0.701 0.618
Fe 0.378 0.812 0.044
Ag 0.790 0.539 0.085
Ag 0.805 0.746 0.848
Br 0.702 0.050 0.026
Br 0.327 0.446 0.246
Br 0.260 0.883 0.224
Br 0.740 0.500 0.414
Br 0.241 0.278 0.876
Br 0.334 0.251 0.549
Br 0.305 0.029 0.430
Br 0.338 0.186 0.143
Br 0.567 0.358 0.972
Br 0.440 0.465 0.714
Br 0.265 0.790 0.738
Br 0.419 0.705 0.475
Br 0.105 0.106 0.700
Br 0.963 0.147 0.407
Br 0.066 0.370 0.445
Br 0.026 0.434 0.141
Br 0.145 0.713 0.088
Br 0.570 0.143 0.303
Br 0.211 0.554 0.524
Br 0.809 0.958 0.750
Br 0.797 0.332 0.693
Br 0.236 0.971 0.941
Br 0.682 0.811 0.401
Br 0.818 0.745 0.087
Br 0.779 0.544 0.871
Br 0.881 0.665 0.575
Br 0.081 0.862 0.530
Br 0.921 0.968 0.217
Br 0.751 0.333 0.210
Br 0.919 0.209 0.954
Br 0.529 0.654 0.174
Br 0.450 0.666 0.928
Br 0.534 0.908 0.959
Br 0.508 0.937 0.666
Br 0.644 0.217 0.555
Br 0.077 0.622 0.803
Ba has 7 to 10 Br at 3.12–3.82 Å (uncounted ones from 3.91); Mg has 5 or 6 Br at 2.54–3.04 Å; Zn has 4 Br at 2.38–2.52 Å; Fe has 5 Br at 2.33–2.72 Å; Ag has 4 or 5 Br at 2.60–3.06 Å.
By those neighbours, the Ba polyhedra share corners, edges and faces with one another and form a three-dimensional network; the Mg polyhedra share corners with one another and form isolated groups; no two Zn share an anion; no two Fe share an anion; the Ag polyhedra share edges with one another and form isolated groups. All the bonds between cations and anions together form a three-dimensional network.
Volume 30.83 Å³/atom. Energy +8.3 meV/atom above DFT's lowest, where the learned potential had +7.3 above its own lowest of these.
On the final k-mesh, 2×2×2, the largest force is 0.054 eV/Å.
The gap is 0.76 eV, and the smallest direct one 0.78 eV.
The valence top lies at k = (0.000, 0.000, 0.000) in the calculated cell's axes in the up spin, and is 53% Br p and 44% Ag d. Its inverse masses along x, y and z are 0.01, 0.20 and 0.00 per electron mass.
The conduction bottom lies at k = (0.500, 0.500, 0.500) in the calculated cell's axes in the down spin, and is 91% Fe d and 8% Br p. Its inverse masses along x, y and z are 0.01, 0.01 and 0.01 per electron mass.
The net moment's size is 10.00 μB for the 54 atoms, with Br 0.00 to 0.23 and Fe 3.84 in the atoms' spheres.
The relaxation and the bands in r²SCAN+rVV10 took 18371 s on 60 CPU cores (Intel(R) Xeon(R) Processor).

F1-6, an ordering of polymorph F1, has 54 atoms in the cell that was calculated.
Its relaxation, from the learned potential's structure, with the volume in Å³/atom, the pressure in GPa, the largest force in eV/Å and the energy in meV/atom above the last step's:
30.521 +0.54 0.107 +0.96
31.136 -0.05 0.454 +2.13
31.343 -0.23 0.233 +0.73
30.825 -0.07 0.163 +0.39
30.842 +0.09 0.034 0.00
Relaxed:
P1; a 11.953, b 12.658, c 12.731, α 75.6, β 67.3, γ 71.2
Ba 0.498 0.619 0.560
Ba 0.455 0.795 0.083
Ba 0.009 0.656 0.377
Ba 0.716 0.012 0.510
Ba 0.914 0.864 0.842
Ba 0.004 0.097 0.069
Ba 0.978 0.273 0.623
Ba 0.510 0.184 0.853
Ba 0.220 0.532 0.013
Ba 0.421 0.356 0.367
Mg 0.151 0.482 0.705
Mg 0.643 0.983 0.179
Zn 0.818 0.418 0.314
Zn 0.185 0.900 0.422
Fe 0.276 0.886 0.800
Fe 0.693 0.370 0.980
Ag 0.710 0.669 0.752
Ag 0.199 0.193 0.245
Br 0.307 0.997 0.926
Br 0.706 0.751 0.530
Br 0.717 0.794 0.106
Br 0.262 0.576 0.506
Br 0.810 0.098 0.678
Br 0.673 0.379 0.792
Br 0.674 0.563 0.980
Br 0.648 0.883 0.813
Br 0.419 0.962 0.635
Br 0.564 0.260 0.558
Br 0.716 0.284 0.166
Br 0.609 0.523 0.308
Br 0.926 0.319 0.891
Br 0.017 0.586 0.878
Br 0.946 0.538 0.646
Br 0.993 0.837 0.543
Br 0.843 0.923 0.257
Br 0.430 0.699 0.848
Br 0.787 0.457 0.502
Br 0.188 0.274 0.033
Br 0.229 0.284 0.654
Br 0.758 0.087 0.986
Br 0.303 0.603 0.198
Br 0.156 0.912 0.238
Br 0.177 0.078 0.460
Br 0.146 0.379 0.364
Br 0.941 0.553 0.196
Br 0.102 0.810 0.001
Br 0.220 0.782 0.690
Br 0.081 0.045 0.793
Br 0.408 0.811 0.365
Br 0.523 0.087 0.353
Br 0.440 0.046 0.119
Br 0.468 0.341 0.067
Br 0.357 0.447 0.768
Br 0.915 0.217 0.322
Ba has 8 to 10 Br at 3.15–3.89 Å (uncounted ones from 3.83); Mg has 5 Br at 2.54–2.74 Å; Zn has 4 Br at 2.38–2.47 Å; Fe has 5 or 6 Br at 2.36–2.78 Å; Ag has 5 Br at 2.67–3.07 Å.
By those neighbours, the Ba polyhedra share corners, edges and faces with one another and form a three-dimensional network; no two Mg share an anion; no two Zn share an anion; no two Fe share an anion; no two Ag share an anion. All the bonds between cations and anions together form a three-dimensional network.

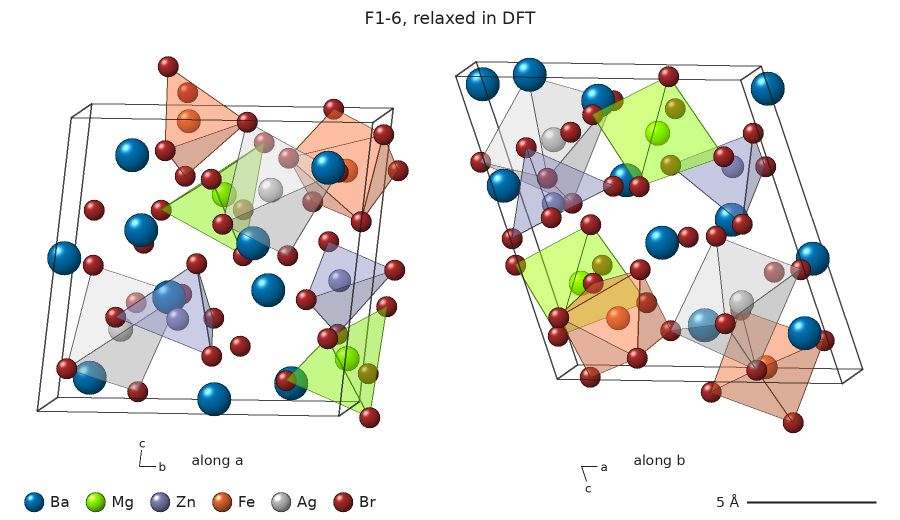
F1-6, relaxed in DFT, seen along a (left) and along b (right), with its conventional cell outlined. Polyhedra are drawn round Mg, Zn, Fe and Ag, and the bonds of Ba are left out.

Volume 30.84 Å³/atom. Energy +6.3 meV/atom above DFT's lowest, where the learned potential had +4.5 above its own lowest of these.
On the final k-mesh, 2×2×2, the largest force is 0.033 eV/Å.
The gap is 0.80 eV, and the smallest direct one 0.82 eV.
The valence top lies at k = (0.500, 0.500, 0.000) in the calculated cell's axes in the up spin, and is 52% Br p and 44% Ag d. Its inverse masses along x, y and z are 0.16, 0.07 and 0.12 per electron mass.
The conduction bottom lies at k = (0.500, 0.500, 0.000) in the calculated cell's axes in the down spin, and is 85% Fe d and 12% Br p. Its inverse masses along x, y and z are 0.04, 0.01 and 0.06 per electron mass.
The net moment's size is 10.00 μB for the 54 atoms, with Fe 3.85 to 3.87 and Br 0.00 to 0.22 in the atoms' spheres.
The relaxation and the bands in r²SCAN+rVV10 took 198.17 CPU core-hours.
The density of states per eV and atom, smeared by 0.1 eV, against the energy in eV from the valence top. An orbital's share counts only what lies in the atoms' spheres. Energies with no states are left out. Columns: total, Fe d, Zn s, Zn d, Br p, Ag d, Ba d, up, down.
-6.6: 0.01 0.00 0.00 0.00 0.00 0.00 0.00 0.00 0.00
-6.4: 0.34 0.00 0.00 0.31 0.01 0.00 0.00 0.17 0.17
-6.2: 1.17 0.00 0.00 1.08 0.03 0.00 0.00 0.58 0.58
-6.0: 0.33 0.00 0.00 0.31 0.01 0.00 0.00 0.16 0.16
-5.8: 0.01 0.00 0.00 0.00 0.00 0.00 0.00 0.00 0.00
-5.6: 0.06 0.04 0.00 0.00 0.01 0.00 0.00 0.06 0.00
-5.4: 0.37 0.27 0.00 0.00 0.04 0.00 0.00 0.37 0.00
-5.2: 0.45 0.35 0.00 0.00 0.03 0.00 0.00 0.45 0.00
-5.0: 0.07 0.04 0.00 0.00 0.01 0.00 0.00 0.07 0.00
-4.8: 0.26 0.01 0.02 0.00 0.10 0.00 0.00 0.18 0.08
-4.6: 0.33 0.00 0.04 0.00 0.13 0.00 0.00 0.16 0.18
-4.4: 0.12 0.00 0.01 0.00 0.05 0.00 0.00 0.02 0.10
-4.2: 0.02 0.00 0.00 0.00 0.01 0.00 0.00 0.00 0.01
-4.0: 0.20 0.00 0.00 0.00 0.08 0.01 0.00 0.10 0.11
-3.8: 0.38 0.01 0.00 0.00 0.16 0.02 0.00 0.20 0.18
-3.6: 0.70 0.01 0.00 0.00 0.30 0.05 0.00 0.34 0.36
-3.4: 0.94 0.02 0.00 0.00 0.40 0.06 0.00 0.41 0.54
-3.2: 1.16 0.03 0.00 0.00 0.49 0.09 0.00 0.51 0.64
-3.0: 1.13 0.03 0.00 0.00 0.48 0.08 0.00 0.52 0.60
-2.8: 1.16 0.03 0.00 0.01 0.51 0.10 0.00 0.60 0.56
-2.6: 1.24 0.02 0.00 0.01 0.55 0.11 0.00 0.64 0.60
-2.4: 1.31 0.02 0.00 0.01 0.59 0.13 0.00 0.66 0.65
-2.2: 1.38 0.01 0.00 0.01 0.64 0.14 0.01 0.71 0.68
-2.0: 1.41 0.01 0.00 0.01 0.68 0.13 0.01 0.72 0.69
-1.8: 1.50 0.01 0.00 0.01 0.77 0.11 0.01 0.75 0.75
-1.6: 1.54 0.01 0.00 0.01 0.83 0.08 0.01 0.77 0.77
-1.4: 1.62 0.01 0.00 0.01 0.90 0.09 0.01 0.82 0.80
-1.2: 1.73 0.01 0.00 0.01 0.98 0.10 0.01 0.88 0.85
-1.0: 1.50 0.01 0.00 0.01 0.88 0.07 0.01 0.75 0.75
-0.8: 1.08 0.02 0.00 0.00 0.63 0.07 0.00 0.55 0.53
-0.6: 0.58 0.02 0.00 0.00 0.34 0.03 0.00 0.32 0.26
-0.4: 0.24 0.01 0.00 0.00 0.13 0.03 0.00 0.16 0.08
-0.2: 0.14 0.00 0.00 0.00 0.06 0.04 0.00 0.07 0.06
0.0: 0.15 0.00 0.00 0.00 0.06 0.05 0.00 0.07 0.07
0.2: 0.01 0.00 0.00 0.00 0.00 0.00 0.00 0.01 0.01
0.6: 0.01 0.01 0.00 0.00 0.00 0.00 0.00 0.00 0.01
0.8: 0.27 0.20 0.00 0.00 0.03 0.00 0.00 0.00 0.27
1.0: 0.27 0.20 0.00 0.00 0.02 0.00 0.00 0.00 0.27
1.2: 0.08 0.05 0.00 0.00 0.01 0.00 0.00 0.00 0.08
1.4: 0.06 0.04 0.00 0.00 0.01 0.00 0.00 0.00 0.06
1.6: 0.15 0.09 0.00 0.00 0.03 0.00 0.00 0.00 0.15
1.8: 0.09 0.05 0.00 0.00 0.02 0.00 0.00 0.00 0.09
3.6: 0.02 0.00 0.00 0.00 0.00 0.00 0.00 0.01 0.01
3.8: 0.06 0.00 0.01 0.00 0.01 0.00 0.00 0.04 0.03
4.0: 0.27 0.00 0.05 0.00 0.04 0.00 0.01 0.14 0.13
4.2: 0.22 0.00 0.02 0.00 0.03 0.00 0.01 0.11 0.11
4.4: 0.18 0.00 0.00 0.00 0.02 0.00 0.01 0.09 0.09
4.6: 0.30 0.00 0.00 0.00 0.01 0.00 0.05 0.17 0.13
4.8: 0.61 0.00 0.00 0.00 0.03 0.00 0.10 0.32 0.29
5.0: 0.72 0.00 0.00 0.00 0.03 0.00 0.12 0.36 0.36
5.2: 0.86 0.00 0.00 0.00 0.04 0.00 0.15 0.44 0.43
5.4: 0.99 0.00 0.00 0.00 0.05 0.00 0.18 0.51 0.48
5.6: 1.03 0.00 0.00 0.00 0.05 0.00 0.20 0.51 0.51
5.8: 1.09 0.00 0.00 0.00 0.06 0.00 0.22 0.54 0.55
6.0: 1.09 0.00 0.00 0.00 0.07 0.00 0.23 0.54 0.55

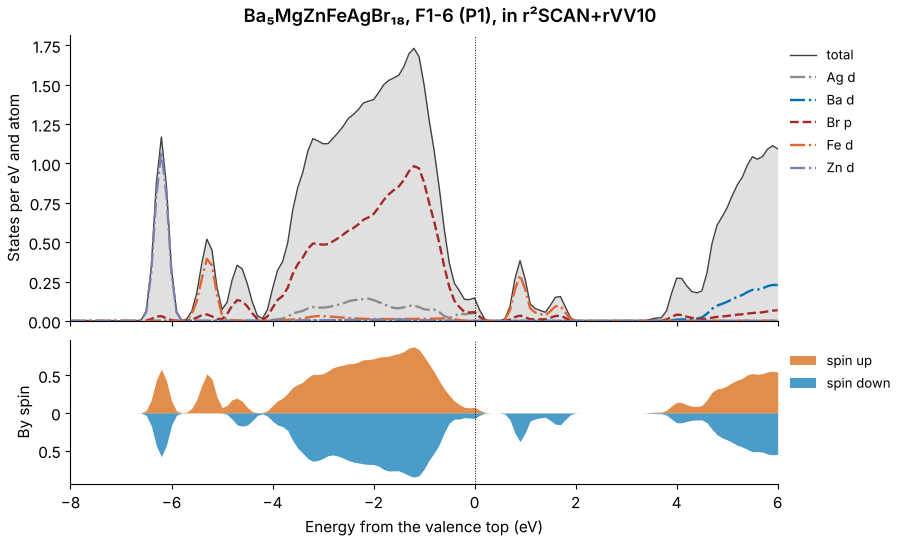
Density of states of F1-6, smeared by 0.1 eV. The gap on the k-mesh is 0.80 eV. The valence top has most weight on Br p, and the conduction bottom on Fe d. No bands along a path were calculated for this cell of 54 atoms.

F1-SQS, a special quasirandom structure of polymorph F1, has 54 atoms in the cell that was calculated.
The relaxation didn't finish. Its last structure:
P1; a 12.292, b 12.462, c 12.635, α 72.6, β 70.8, γ 69.2
Ba 0.478 0.443 0.423
Ba 0.545 0.886 0.225
Ba 0.037 0.675 0.337
Ba 0.284 0.469 0.993
Ba 0.081 0.155 0.150
Ba 0.987 0.922 0.912
Ba 0.027 0.382 0.715
Ba 0.458 0.156 0.810
Ba 0.776 0.997 0.470
Ba 0.583 0.651 0.639
Mg 0.299 0.027 0.617
Mg 0.800 0.534 0.146
Zn 0.865 0.337 0.500
Zn 0.876 0.704 0.801
Fe 0.714 0.204 0.099
Fe 0.356 0.821 0.013
Ag 0.294 0.253 0.335
Ag 0.195 0.744 0.597
Br 0.699 0.060 0.006
Br 0.317 0.463 0.245
Br 0.284 0.849 0.206
Br 0.737 0.500 0.394
Br 0.183 0.315 0.894
Br 0.321 0.234 0.596
Br 0.306 0.032 0.412
Br 0.358 0.172 0.099
Br 0.584 0.365 0.009
Br 0.434 0.453 0.734
Br 0.277 0.822 0.722
Br 0.433 0.709 0.455
Br 0.067 0.114 0.686
Br 0.957 0.162 0.425
Br 0.049 0.398 0.449
Br 0.024 0.435 0.158
Br 0.167 0.728 0.061
Br 0.586 0.129 0.286
Br 0.196 0.548 0.537
Br 0.814 0.914 0.756
Br 0.773 0.367 0.695
Br 0.238 0.005 0.918
Br 0.726 0.794 0.398
Br 0.829 0.741 0.103
Br 0.810 0.538 0.930
Br 0.860 0.659 0.629
Br 0.051 0.862 0.454
Br 0.930 0.967 0.198
Br 0.771 0.305 0.215
Br 0.915 0.204 0.960
Br 0.570 0.614 0.182
Br 0.467 0.657 0.919
Br 0.535 0.887 0.963
Br 0.524 0.942 0.651
Br 0.638 0.224 0.572
Br 0.075 0.653 0.831
Ba has 8 to 10 Br at 3.14–3.86 Å; Mg has 5 or 6 Br at 2.55–2.91 Å; Zn has 4 Br at 2.38–2.48 Å; Fe has 5 Br at 2.32–2.77 Å; Ag has 3 or 5 Br at 2.60–3.05 Å.
By those neighbours, the Ba polyhedra share corners, edges and faces with one another and form a three-dimensional network; no two Mg share an anion; no two Zn share an anion; no two Fe share an anion; no two Ag share an anion. All the bonds between cations and anions together form a three-dimensional network.
Volume 30.95 Å³/atom. Energy +11.2 meV/atom above DFT's lowest, where the learned potential had +17.6 above its own lowest of these.
On the final k-mesh, 2×2×2, the largest force is 0.049 eV/Å.
The gap is 0.30 eV, and direct to within 0.005 eV.
The valence top lies at k = (0.000, 0.000, 0.000) in the calculated cell's axes in the down spin, and is 53% Br p and 44% Ag d. Its inverse masses along x, y and z are 0.14, 0.08 and 0.07 per electron mass.
The conduction bottom lies at k = (0.000, 0.000, 0.500) in the calculated cell's axes in the down spin, and is 92% Fe d and 7% Br p. Its inverse masses along x, y and z are 0.02, 0.01 and 0.01 per electron mass.
The net moment's size is 9.98 μB for the 54 atoms, with Fe 3.85 and Br 0.00 to 0.24 in the atoms' spheres.
The relaxation and the bands in r²SCAN+rVV10 took 7178 s on 60 CPU cores (Intel(R) Xeon(R) Processor), not counting earlier runs of it.

F2-1, one ordering of polymorph F2, has 54 atoms in the cell that was calculated.
Its relaxation, from the learned potential's structure, with the volume in Å³/atom, the pressure in GPa, the largest force in eV/Å and the energy in meV/atom above the last step's:
31.081 +0.51 0.103 +0.91
31.706 +0.09 0.103 +0.70
31.494 0.00 0.021 0.00
Relaxed:
P1; a 12.580, b 13.220, c 13.339, α 90.5, β 116.2, γ 117.5
Ba 0.907 0.063 0.921
Ba 0.036 0.451 0.920
Ba 0.754 0.611 0.696
Ba 0.542 0.197 0.791
Ba 0.218 0.380 0.648
Ba 0.378 0.291 0.362
Ba 0.743 0.143 0.211
Ba 0.565 0.674 0.263
Ba 0.235 0.877 0.161
Ba 0.376 0.786 0.874
Mg 0.640 0.145 0.500
Mg 0.357 0.862 0.525
Zn 0.115 0.502 0.324
Zn 0.710 0.736 0.987
Fe 0.315 0.302 0.006
Fe 0.005 0.900 0.569
Ag 0.904 0.481 0.473
Ag 0.973 0.878 0.288
Br 0.109 0.314 0.355
Br 0.899 0.809 0.945
Br 0.201 0.863 0.642
Br 0.187 0.324 0.104
Br 0.099 0.257 0.818
Br 0.772 0.202 0.725
Br 0.789 0.478 0.899
Br 0.450 0.355 0.910
Br 0.705 0.385 0.536
Br 0.457 0.367 0.629
Br 0.876 0.440 0.266
Br 0.543 0.931 0.743
Br 0.469 0.057 0.965
Br 0.223 0.095 0.991
Br 0.404 0.083 0.509
Br 0.182 0.111 0.637
Br 0.519 0.643 0.794
Br 0.104 0.042 0.203
Br 0.108 0.725 0.899
Br 0.867 0.209 0.490
Br 0.525 0.405 0.203
Br 0.849 0.679 0.474
Br 0.123 0.776 0.336
Br 0.747 0.655 0.145
Br 0.862 0.937 0.388
Br 0.529 0.909 0.450
Br 0.723 0.921 0.047
Br 0.489 0.866 0.159
Br 0.903 0.899 0.685
Br 0.839 0.239 0.021
Br 0.497 0.572 0.451
Br 0.269 0.629 0.521
Br 0.361 0.564 0.991
Br 0.200 0.596 0.198
Br 0.509 0.139 0.282
Br 0.093 0.528 0.696
Ba has 7 to 10 Br at 3.12–3.84 Å (uncounted ones from 3.87); Mg has 6 Br at 2.57–3.00 Å; Zn has 4 Br at 2.34–2.49 Å; Fe has 5 Br at 2.39–2.59 Å; Ag has 4 Br at 2.63–3.01 Å.
By those neighbours, the Ba polyhedra share corners, edges and faces with one another and form a three-dimensional network; the Mg polyhedra share edges with one another and form isolated groups; no two Zn share an anion; no two Fe share an anion; no two Ag share an anion. All the bonds between cations and anions together form a three-dimensional network.

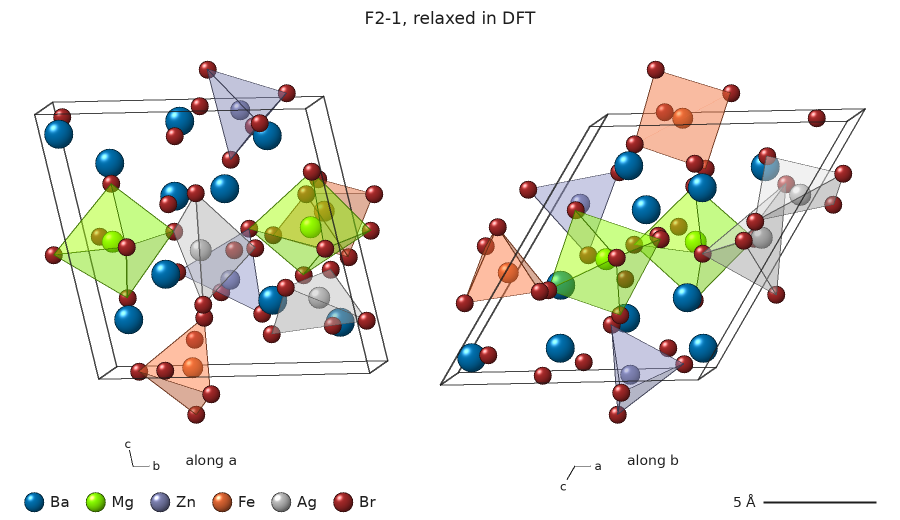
F2-1, relaxed in DFT, seen along a (left) and along b (right), with its conventional cell outlined. Polyhedra are drawn round Mg, Zn, Fe and Ag, and the bonds of Ba are left out.

Volume 31.49 Å³/atom. Energy +5.5 meV/atom above DFT's lowest, where the learned potential had +2.7 above its own lowest of these.
On the final k-mesh, 3×2×2, the largest force is 0.023 eV/Å.
The gap is 0.99 eV, and the smallest direct one 1.01 eV.
The valence top lies at k = (0.000, 0.000, 0.000) in the calculated cell's axes in the up spin, and is 59% Br p and 38% Ag d. Its inverse masses along x, y and z are 0.06, 0.08 and 0.23 per electron mass.
The conduction bottom lies at k = (0.333, 0.000, 0.500) in the calculated cell's axes in the down spin, and is 88% Fe d and 10% Br p. Its inverse masses along x, y and z are 0.01, 0.01 and 0.01 per electron mass.
The net moment's size is 10.00 μB for the 54 atoms, with Fe 3.84 to 3.85 and Br 0.00 to 0.19 in the atoms' spheres.
The relaxation and the bands in r²SCAN+rVV10 took 92.23 CPU core-hours.
The density of states per eV and atom, smeared by 0.1 eV, against the energy in eV from the valence top. An orbital's share counts only what lies in the atoms' spheres. Energies with no states are left out. Columns: total, Fe d, Zn d, Br p, Ag d, Ba d, up, down.
-6.4: 0.01 0.00 0.01 0.00 0.00 0.00 0.00 0.00
-6.2: 0.38 0.00 0.34 0.02 0.00 0.00 0.19 0.19
-6.0: 1.10 0.00 1.02 0.03 0.00 0.00 0.55 0.55
-5.8: 0.35 0.00 0.33 0.01 0.00 0.00 0.17 0.18
-5.6: 0.01 0.00 0.01 0.00 0.00 0.00 0.00 0.00
-5.4: 0.06 0.04 0.00 0.01 0.00 0.00 0.06 0.00
-5.2: 0.38 0.28 0.00 0.04 0.00 0.00 0.38 0.00
-5.0: 0.39 0.30 0.00 0.03 0.00 0.00 0.39 0.00
-4.8: 0.13 0.07 0.00 0.02 0.00 0.00 0.12 0.01
-4.6: 0.24 0.00 0.00 0.09 0.00 0.00 0.15 0.09
-4.4: 0.30 0.00 0.00 0.11 0.00 0.00 0.16 0.14
-4.2: 0.14 0.00 0.00 0.05 0.00 0.00 0.03 0.10
-4.0: 0.09 0.00 0.00 0.04 0.01 0.00 0.04 0.05
-3.8: 0.19 0.00 0.00 0.08 0.01 0.00 0.09 0.11
-3.6: 0.28 0.00 0.00 0.11 0.02 0.00 0.13 0.15
-3.4: 0.60 0.01 0.00 0.25 0.05 0.00 0.29 0.31
-3.2: 1.00 0.02 0.00 0.42 0.08 0.00 0.46 0.54
-3.0: 1.12 0.03 0.00 0.47 0.11 0.00 0.50 0.62
-2.8: 1.12 0.02 0.01 0.47 0.10 0.00 0.55 0.58
-2.6: 0.98 0.03 0.01 0.43 0.08 0.00 0.46 0.52
-2.4: 1.09 0.02 0.01 0.48 0.09 0.00 0.54 0.55
-2.2: 1.25 0.02 0.01 0.57 0.11 0.00 0.64 0.61
-2.0: 1.36 0.02 0.01 0.63 0.12 0.01 0.70 0.66
-1.8: 1.40 0.02 0.01 0.66 0.13 0.01 0.70 0.69
-1.6: 1.50 0.01 0.01 0.75 0.12 0.01 0.77 0.74
-1.4: 1.62 0.01 0.01 0.87 0.08 0.01 0.82 0.80
-1.2: 1.66 0.01 0.01 0.92 0.07 0.01 0.84 0.82
-1.0: 1.67 0.01 0.01 0.96 0.07 0.01 0.85 0.82
-0.8: 1.57 0.01 0.00 0.91 0.07 0.01 0.80 0.77
-0.6: 1.32 0.01 0.00 0.77 0.08 0.00 0.66 0.66
-0.4: 0.72 0.01 0.00 0.40 0.07 0.00 0.36 0.36
-0.2: 0.41 0.01 0.00 0.19 0.09 0.00 0.25 0.16
0.0: 0.19 0.00 0.00 0.08 0.05 0.00 0.11 0.08
0.2: 0.01 0.00 0.00 0.00 0.00 0.00 0.01 0.00
0.8: 0.02 0.02 0.00 0.00 0.00 0.00 0.00 0.02
1.0: 0.26 0.19 0.00 0.02 0.00 0.00 0.00 0.26
1.2: 0.33 0.24 0.00 0.04 0.00 0.00 0.00 0.33
1.4: 0.06 0.04 0.00 0.01 0.00 0.00 0.00 0.06
1.6: 0.08 0.05 0.00 0.01 0.00 0.00 0.00 0.08
1.8: 0.09 0.05 0.00 0.02 0.00 0.00 0.00 0.09
2.0: 0.08 0.05 0.00 0.02 0.00 0.00 0.00 0.08
2.2: 0.01 0.01 0.00 0.00 0.00 0.00 0.00 0.01
3.8: 0.01 0.00 0.00 0.00 0.00 0.00 0.00 0.00
4.0: 0.03 0.00 0.00 0.00 0.00 0.00 0.01 0.01
4.2: 0.12 0.00 0.00 0.02 0.00 0.00 0.06 0.06
4.4: 0.10 0.00 0.00 0.02 0.00 0.00 0.06 0.04
4.6: 0.29 0.00 0.00 0.04 0.00 0.01 0.16 0.13
4.8: 0.37 0.00 0.00 0.03 0.00 0.04 0.18 0.19
5.0: 0.42 0.00 0.00 0.02 0.00 0.06 0.22 0.20
5.2: 0.62 0.00 0.00 0.03 0.00 0.09 0.33 0.30
5.4: 0.82 0.00 0.00 0.04 0.00 0.14 0.42 0.40
5.6: 0.95 0.00 0.00 0.05 0.00 0.17 0.48 0.47
5.8: 1.11 0.00 0.00 0.06 0.00 0.21 0.56 0.55
6.0: 1.12 0.00 0.00 0.06 0.00 0.22 0.55 0.57

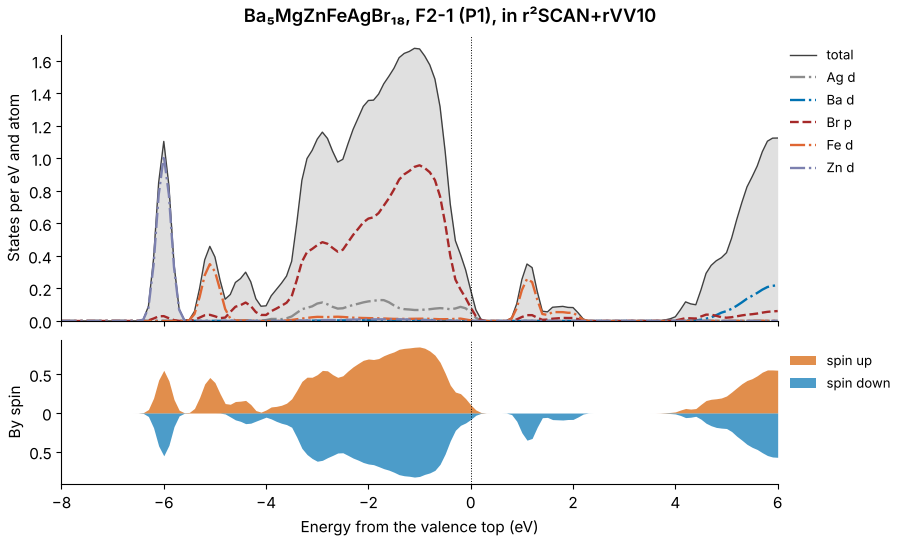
Density of states of F2-1, smeared by 0.1 eV. The gap on the k-mesh is 0.99 eV. The valence top has most weight on Br p, and the conduction bottom on Fe d. No bands along a path were calculated for this cell of 54 atoms.

F2-14, an ordering of polymorph F2, has 54 atoms in the cell that was calculated.
Relaxed:
P1; a 12.551, b 13.197, c 13.307, α 91.0, β 116.7, γ 116.2
Ba 0.908 0.069 0.925
Ba 0.037 0.458 0.917
Ba 0.739 0.616 0.696
Ba 0.549 0.203 0.795
Ba 0.215 0.386 0.639
Ba 0.366 0.285 0.357
Ba 0.745 0.149 0.215
Ba 0.545 0.668 0.254
Ba 0.236 0.874 0.152
Ba 0.378 0.790 0.866
Mg 0.637 0.127 0.500
Mg 0.363 0.855 0.523
Zn 0.879 0.497 0.487
Zn 0.720 0.741 0.994
Fe 0.312 0.299 0.002
Fe 0.015 0.914 0.577
Ag 0.147 0.502 0.324
Ag 0.981 0.874 0.288
Br 0.098 0.287 0.360
Br 0.903 0.813 0.946
Br 0.187 0.856 0.631
Br 0.184 0.327 0.101
Br 0.100 0.262 0.815
Br 0.774 0.205 0.727
Br 0.789 0.484 0.898
Br 0.450 0.355 0.910
Br 0.700 0.384 0.536
Br 0.456 0.365 0.627
Br 0.874 0.438 0.317
Br 0.549 0.939 0.745
Br 0.468 0.059 0.961
Br 0.221 0.096 0.989
Br 0.406 0.078 0.510
Br 0.186 0.117 0.640
Br 0.530 0.642 0.800
Br 0.104 0.038 0.202
Br 0.105 0.728 0.886
Br 0.862 0.192 0.495
Br 0.518 0.403 0.201
Br 0.834 0.665 0.480
Br 0.130 0.771 0.329
Br 0.747 0.655 0.149
Br 0.863 0.924 0.387
Br 0.536 0.899 0.452
Br 0.727 0.925 0.048
Br 0.498 0.874 0.156
Br 0.903 0.902 0.684
Br 0.842 0.249 0.029
Br 0.479 0.564 0.443
Br 0.279 0.641 0.542
Br 0.354 0.567 0.975
Br 0.222 0.617 0.183
Br 0.507 0.136 0.285
Br 0.070 0.526 0.676
Ba has 8 to 10 Br at 3.14–3.82 Å; Mg has 5 or 6 Br at 2.59–3.10 Å (uncounted ones from 3.13); Zn has 4 Br at 2.34–2.50 Å; Fe has 4 or 5 Br at 2.38–2.62 Å; Ag has 4 Br at 2.64–3.10 Å.
By those neighbours, the Ba polyhedra share corners, edges and faces with one another and form a three-dimensional network; the Mg polyhedra share edges with one another and form isolated groups; no two Zn share an anion; no two Fe share an anion; no two Ag share an anion. All the bonds between cations and anions together form a three-dimensional network.
Volume 31.53 Å³/atom. Energy +10.1 meV/atom above DFT's lowest, where the learned potential had +7.7 above its own lowest of these.
On the final k-mesh, 3×2×2, the largest force is 0.018 eV/Å.
The gap is 0.75 eV, and the smallest direct one 0.77 eV.
The valence top lies at k = (0.000, 0.000, 0.000) in the calculated cell's axes in the up spin, and is 59% Br p and 38% Ag d. Its inverse masses along x, y and z are 0.10, 0.05 and 0.45 per electron mass.
The conduction bottom lies at k = (0.000, 0.000, 0.000) in the calculated cell's axes in the down spin, and is 88% Fe d and 10% Br p. Its inverse masses along x, y and z are 0.01, 0.03 and 0.02 per electron mass.
The net moment's size is 10.00 μB for the 54 atoms, with Fe 3.83 to 3.85 and Br 0.00 to 0.19 in the atoms' spheres.
The relaxation and the bands in r²SCAN+rVV10 took 7144 s on 60 CPU cores (Intel(R) Xeon(R) Processor).
